# The search for the structures of K2Ca2Ge3F18

The nominal charges in K2Ca2Ge3F18 are K +1, Ca +2, Ge +4 and F -1. A search relaxed 28038 starts, in cells of up to 50 atoms, and found 2790 distinct states, numbered from the lowest. These energies come from a learned interatomic potential, not from DFT, and are for static structures at zero pressure. They are in meV per atom above the lowest state. A structure is given by its space group, its conventional cell in Å and degrees, and one atom of each site, with its Wyckoff position and fractional coordinates. Wave vectors and meshes refer to the primitive cell that was calculated, which isn't always the one printed. An atom's neighbours are those within 1.2 times the distance of its nearest, with each distance scaled by the two atoms' covalent radii, and any within the sum of those radii.

## The course of the search

Of the states, 1 lies within 5 meV/atom of the lowest, 2 within 10, 408 within 25, 1403 within 50 and 2179 within 100. After the first search, 3 more lineages each began from starts of their own, and then all were merged. Before the merger the first search ended at +12.5 meV/atom, and the others at 0.0, 0.0 and 0.0. No start reached the lowest state directly: it came from changing or reordering another. Within 50 meV/atom of it, starts reached 1401 states, 985 of them only once and 134 twice. By the Chao1 estimate about 3590 more in that range were missed.

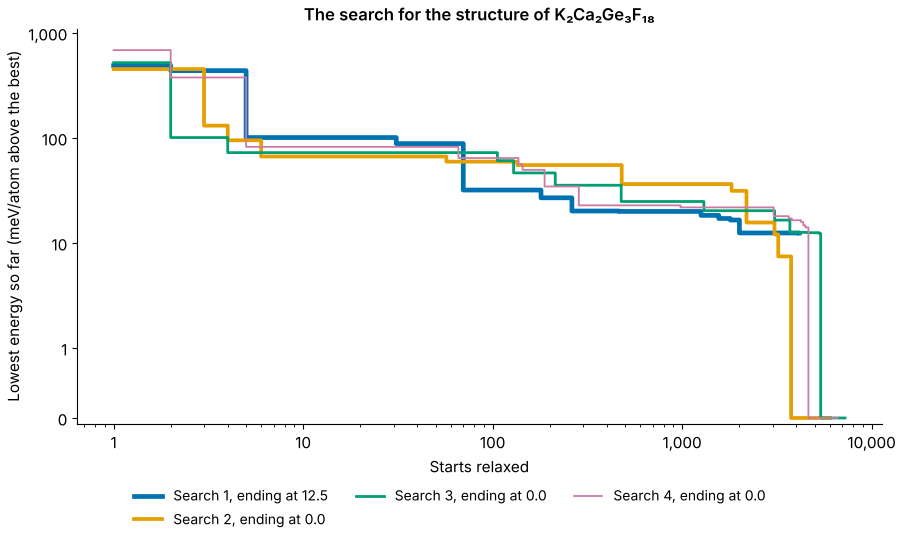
The lowest energy against the number of starts in 4 independent searches, which ended at 12.5, 0.0, 0.0 and 0.0 meV/atom above the lowest state. They were then merged, and 3,960 more starts, not shown, found nothing lower. The energy axis is linear up to 1 meV/atom and logarithmic above.

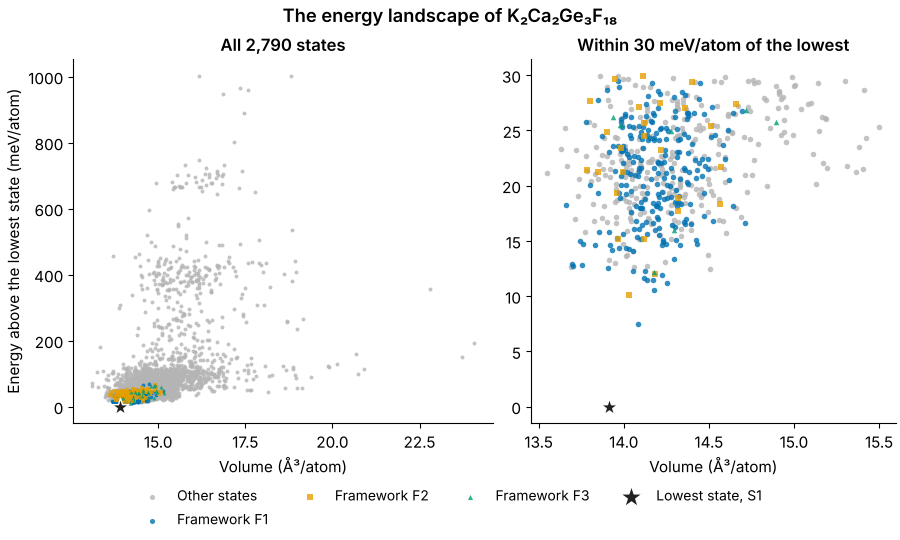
The energy and volume of the 2,790 states that the search relaxed fully, of which 562 lie within 30 meV/atom of the lowest. The lowest, S1, has space group P21/c and 13.92 Å³/atom. Only the lower starts were followed to the end, so high states are under-counted. A framework's colour marks any state that loosely matches its geometry, in a cell of any size.

## The low-lying structures

S1, with 50 atoms in the cell that was calculated:
P21/c; a 4.836, b 9.237, c 15.892, α 90.0, β 101.4, γ 90.0
K 4e 0.934 0.812 0.071
Ca 4e 0.991 0.351 0.156
Ge 4e 0.596 0.562 0.310
Ge 2d 0.500 0.500 0.000
F 4e 0.722 0.951 0.600
F 4e 0.735 0.802 0.749
F 4e 0.672 0.014 0.279
F 4e 0.505 0.567 0.621
F 4e 0.125 0.380 0.602
F 4e 0.627 0.198 0.160
F 4e 0.168 0.569 0.722
F 4e 0.745 0.913 0.446
F 4e 0.308 0.834 0.495
K has 8 F at 2.61–3.00 Å; Ca has 8 F at 2.26–2.54 Å; Ge has 6 F at 1.76–1.83 Å.
Volume 13.92 Å³/atom. Energy 0.0 meV/atom.
By those neighbours, the K polyhedra share corners and edges with one another and form chains; no two Ca share an anion; no two Ge share an anion. All the bonds between cations and anions together form a three-dimensional network.

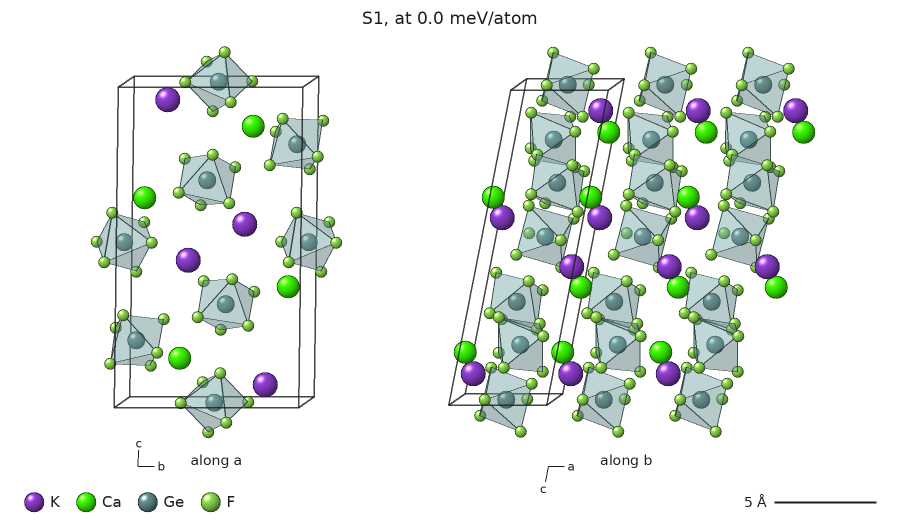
S1, at 0.0 meV/atom, seen along a (left) and along b (right), with its conventional cell outlined. Polyhedra are drawn round Ge, and the bonds of K and Ca are left out.

S2, with 50 atoms in the cell that was calculated:
P1; a 4.872, b 9.442, c 15.396, α 90.0, β 96.0, γ 90.0
K 0.442 0.197 0.924
K 0.876 0.318 0.434
K 0.664 0.818 0.067
K 0.099 0.698 0.577
Ca 0.351 0.611 0.832
Ca 0.855 0.855 0.342
Ca 0.189 0.111 0.670
Ca 0.687 0.356 0.159
Ge 0.710 0.430 0.693
Ge 0.306 0.069 0.189
Ge 0.831 0.930 0.808
Ge 0.236 0.569 0.312
Ge 0.023 0.498 0.000
Ge 0.518 0.998 0.501
F 0.648 0.056 0.403
F 0.499 0.202 0.252
F 0.402 0.934 0.600
F 0.950 0.906 0.702
F 0.894 0.556 0.098
F 0.401 0.442 0.383
F 0.591 0.406 0.799
F 0.138 0.433 0.901
F 0.050 0.630 0.401
F 0.080 0.805 0.851
F 0.491 0.130 0.100
F 0.461 0.304 0.650
F 0.965 0.442 0.281
F 0.411 0.516 0.222
F 0.957 0.560 0.738
F 0.462 0.570 0.680
F 0.576 0.942 0.220
F 0.131 0.015 0.279
F 0.077 0.071 0.821
F 0.583 0.060 0.763
F 0.141 0.942 0.118
F 0.726 0.959 0.914
F 0.042 0.702 0.249
F 0.815 0.460 0.588
F 0.802 0.088 0.563
F 0.312 0.151 0.510
F 0.718 0.842 0.492
F 0.232 0.910 0.443
F 0.229 0.651 0.991
F 0.739 0.588 0.939
F 0.309 0.410 0.058
F 0.823 0.342 0.009
F 0.044 0.199 0.161
F 0.959 0.296 0.716
F 0.497 0.699 0.340
F 0.582 0.795 0.785
K has 8 F at 2.55–3.12 Å; Ca has 8 F at 2.23–2.62 Å; Ge has 6 F at 1.76–1.82 Å.
Volume 14.09 Å³/atom. Energy +7.4 meV/atom.
By those neighbours, the K polyhedra share corners and edges with one another and form chains; no two Ca share an anion; no two Ge share an anion. All the bonds between cations and anions together form a three-dimensional network.

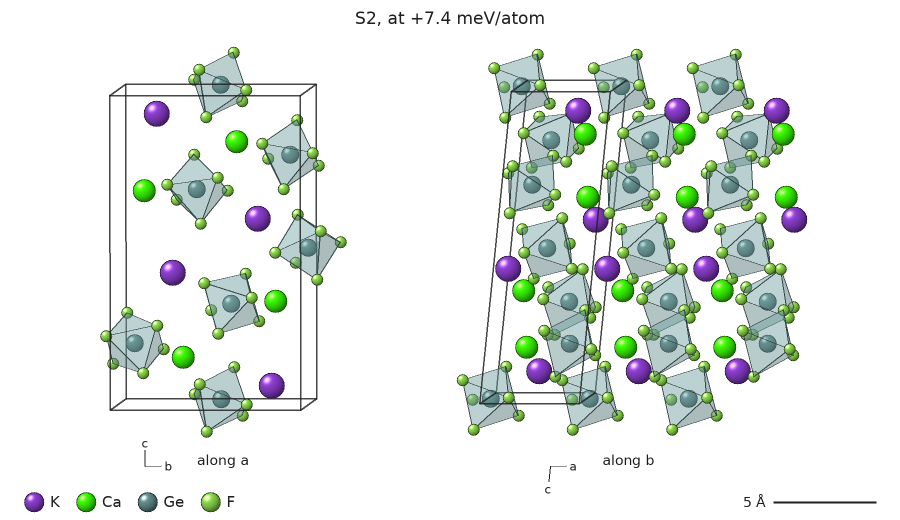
S2, at +7.4 meV/atom, seen along a (left) and along b (right), with its conventional cell outlined. Polyhedra are drawn round Ge, and the bonds of K and Ca are left out.

S3, with 50 atoms in the cell that was calculated:
P21/c; a 4.900, b 9.618, c 15.242, α 90.0, β 102.5, γ 90.0
K 4e 0.999 0.313 0.571
Ca 4e 0.002 0.896 0.670
Ge 4e 0.498 0.079 0.809
Ge 2d 0.500 0.000 0.500
F 4e 0.717 0.422 0.097
F 4e 0.718 0.287 0.285
F 4e 0.728 0.599 0.800
F 4e 0.716 0.800 0.149
F 4e 0.710 0.447 0.418
F 4e 0.729 0.062 0.176
F 4e 0.296 0.048 0.235
F 4e 0.689 0.406 0.931
F 4e 0.251 0.363 0.987
K has 7 F at 2.59–2.96 Å; Ca has 8 F at 2.25–2.47 Å; Ge has 6 F at 1.77–1.81 Å.
Volume 14.03 Å³/atom. Energy +10.1 meV/atom.
By those neighbours, the K polyhedra share edges with one another and form isolated groups; no two Ca share an anion; no two Ge share an anion. All the bonds between cations and anions together form a three-dimensional network.

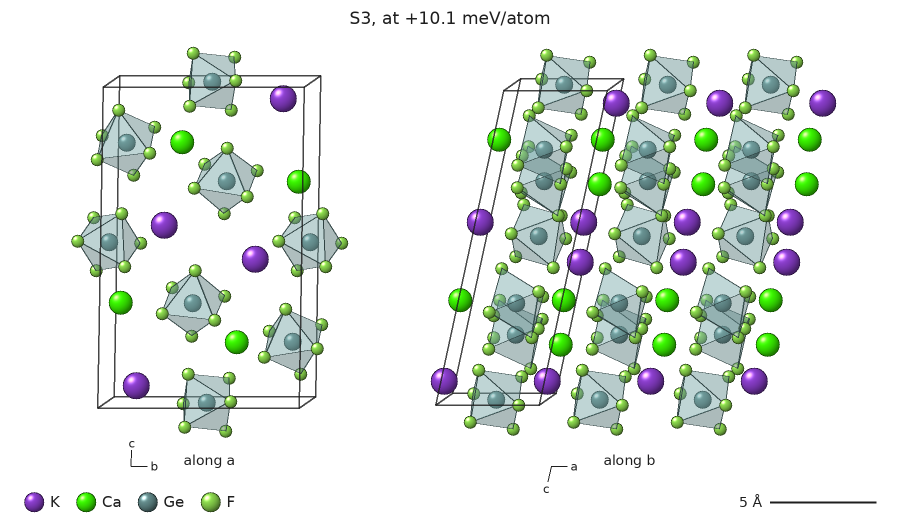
S3, at +10.1 meV/atom, seen along a (left) and along b (right), with its conventional cell outlined. Polyhedra are drawn round Ge, and the bonds of K and Ca are left out.

S4, with 50 atoms in the cell that was calculated:
P1; a 4.852, b 9.435, c 15.615, α 89.4, β 82.5, γ 89.9
K 0.559 0.811 0.925
K 0.105 0.681 0.434
K 0.334 0.188 0.064
K 0.615 0.326 0.540
Ca 0.666 0.402 0.829
Ca 0.122 0.144 0.340
Ca 0.825 0.902 0.676
Ca 0.302 0.649 0.157
Ge 0.320 0.583 0.695
Ge 0.680 0.936 0.186
Ge 0.182 0.080 0.810
Ge 0.748 0.431 0.309
Ge 0.980 0.507 0.000
Ge 0.449 0.988 0.494
F 0.305 0.945 0.398
F 0.482 0.801 0.249
F 0.582 0.040 0.591
F 0.074 0.099 0.704
F 0.108 0.449 0.097
F 0.575 0.549 0.386
F 0.439 0.618 0.798
F 0.865 0.575 0.903
F 0.942 0.369 0.395
F 0.927 0.206 0.851
F 0.501 0.875 0.098
F 0.554 0.715 0.647
F 0.010 0.564 0.278
F 0.564 0.486 0.224
F 0.091 0.451 0.747
F 0.592 0.451 0.684
F 0.406 0.062 0.217
F 0.848 0.988 0.275
F 0.935 0.938 0.825
F 0.433 0.949 0.768
F 0.851 0.064 0.116
F 0.280 0.053 0.914
F 0.947 0.302 0.245
F 0.231 0.538 0.592
F 0.164 0.897 0.557
F 0.646 0.832 0.486
F 0.244 0.147 0.495
F 0.729 0.087 0.436
F 0.781 0.353 0.992
F 0.273 0.424 0.937
F 0.688 0.592 0.060
F 0.175 0.666 0.010
F 0.945 0.806 0.159
F 0.053 0.711 0.715
F 0.493 0.297 0.341
F 0.435 0.214 0.785
K has 6 to 8 F at 2.53–3.13 Å (uncounted ones from 3.06); Ca has 7 or 8 F at 2.23–2.58 Å; Ge has 6 F at 1.75–1.83 Å.
Volume 14.18 Å³/atom. Energy +10.6 meV/atom.
By those neighbours, the K polyhedra share corners and edges with one another and form chains; no two Ca share an anion; no two Ge share an anion. All the bonds between cations and anions together form a three-dimensional network.

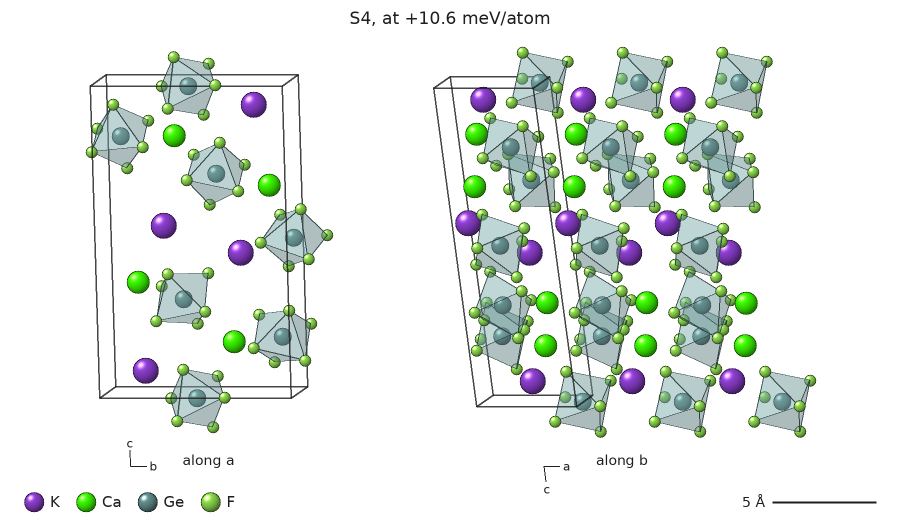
S4, at +10.6 meV/atom, seen along a (left) and along b (right), with its conventional cell outlined. Polyhedra are drawn round Ge, and the bonds of K and Ca are left out.

S5, with 50 atoms in the cell that was calculated:
P1; a 4.798, b 9.522, c 15.766, α 90.4, β 98.3, γ 90.6
K 0.459 0.800 0.409
K 0.964 0.694 0.921
K 0.258 0.303 0.063
K 0.760 0.222 0.565
Ca 0.916 0.145 0.834
Ca 0.478 0.355 0.324
Ca 0.709 0.655 0.665
Ca 0.286 0.857 0.149
Ge 0.286 0.429 0.802
Ge 0.915 0.573 0.179
Ge 0.104 0.940 0.682
Ge 0.845 0.075 0.299
Ge 0.603 0.998 0.990
Ge 0.103 0.515 0.489
F 0.215 0.054 0.607
F 0.186 0.443 0.205
F 0.469 0.559 0.870
F 0.636 0.199 0.232
F 0.494 0.047 0.090
F 0.284 0.358 0.519
F 0.926 0.670 0.456
F 0.809 0.053 0.696
F 0.089 0.636 0.092
F 0.965 0.820 0.756
F 0.656 0.137 0.383
F 0.563 0.305 0.823
F 0.725 0.451 0.108
F 0.659 0.707 0.155
F 0.381 0.819 0.678
F 0.885 0.844 0.599
F 0.096 0.215 0.326
F 0.031 0.958 0.371
F 0.290 0.077 0.937
F 0.134 0.360 0.892
F 0.286 0.032 0.772
F 0.077 0.301 0.738
F 0.751 0.518 0.267
F 0.132 0.700 0.244
F 0.996 0.547 0.779
F 0.430 0.491 0.711
F 0.022 0.022 0.212
F 0.578 0.941 0.269
F 0.716 0.948 0.892
F 0.782 0.162 0.983
F 0.423 0.834 0.998
F 0.915 0.920 0.046
F 0.392 0.620 0.543
F 0.943 0.509 0.586
F 0.266 0.520 0.394
F 0.815 0.410 0.437
K has 7 or 8 F at 2.56–3.10 Å (uncounted ones from 3.17); Ca has 7 or 8 F at 2.24–2.57 Å; Ge has 6 F at 1.75–1.82 Å.
Volume 14.25 Å³/atom. Energy +11.2 meV/atom.
By those neighbours, the K polyhedra share corners with one another and form chains; no two Ca share an anion; no two Ge share an anion. All the bonds between cations and anions together form a three-dimensional network.

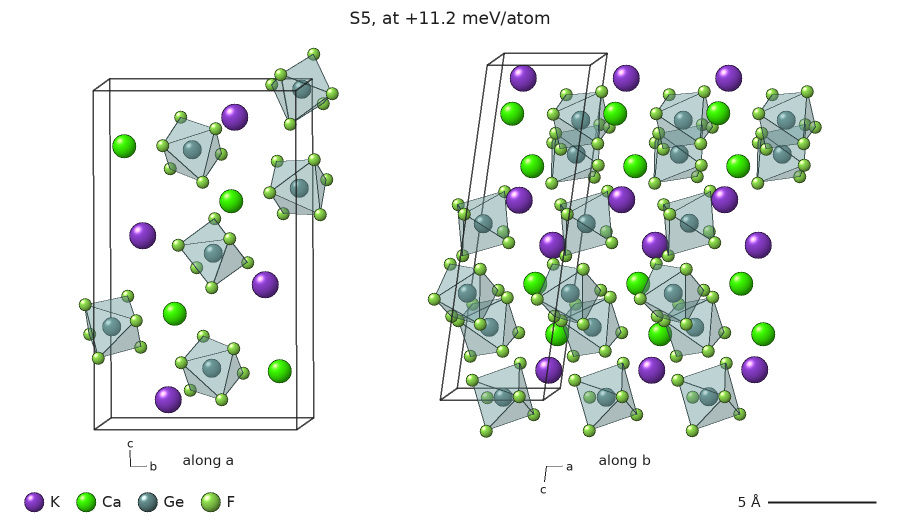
S5, at +11.2 meV/atom, seen along a (left) and along b (right), with its conventional cell outlined. Polyhedra are drawn round Ge, and the bonds of K and Ca are left out.

S6, with 50 atoms in the cell that was calculated:
P1; a 4.838, b 9.383, c 15.714, α 90.3, β 96.7, γ 90.7
K 0.550 0.197 0.077
K 0.107 0.316 0.573
K 0.341 0.817 0.931
K 0.640 0.661 0.464
Ca 0.648 0.618 0.170
Ca 0.129 0.857 0.659
Ca 0.796 0.114 0.337
Ca 0.308 0.355 0.845
Ge 0.287 0.431 0.303
Ge 0.684 0.069 0.811
Ge 0.199 0.937 0.182
Ge 0.756 0.569 0.692
Ge 0.978 0.503 0.999
Ge 0.456 0.002 0.503
F 0.329 0.056 0.600
F 0.487 0.203 0.750
F 0.572 0.939 0.405
F 0.058 0.950 0.283
F 0.113 0.556 0.903
F 0.585 0.447 0.616
F 0.412 0.398 0.201
F 0.849 0.441 0.095
F 0.958 0.627 0.607
F 0.932 0.810 0.148
F 0.501 0.127 0.898
F 0.527 0.304 0.352
F 0.012 0.437 0.724
F 0.563 0.519 0.776
F 0.050 0.557 0.253
F 0.552 0.566 0.315
F 0.410 0.940 0.778
F 0.854 0.018 0.721
F 0.999 0.083 0.143
F 0.473 0.063 0.225
F 0.854 0.940 0.878
F 0.348 0.926 0.084
F 0.954 0.702 0.755
F 0.189 0.473 0.406
F 0.172 0.094 0.444
F 0.665 0.157 0.498
F 0.250 0.843 0.509
F 0.741 0.910 0.560
F 0.782 0.660 0.004
F 0.269 0.588 0.061
F 0.688 0.415 0.939
F 0.171 0.343 0.991
F 0.947 0.200 0.839
F 0.033 0.293 0.284
F 0.506 0.703 0.658
F 0.419 0.797 0.224
K has 6 to 8 F at 2.49–3.08 Å (uncounted ones from 3.11); Ca has 6 to 8 F at 2.23–2.50 Å; Ge has 6 F at 1.76–1.83 Å.
Volume 14.17 Å³/atom. Energy +11.4 meV/atom.
By those neighbours, the K polyhedra share corners and edges with one another and form chains; no two Ca share an anion; no two Ge share an anion. All the bonds between cations and anions together form a three-dimensional network.

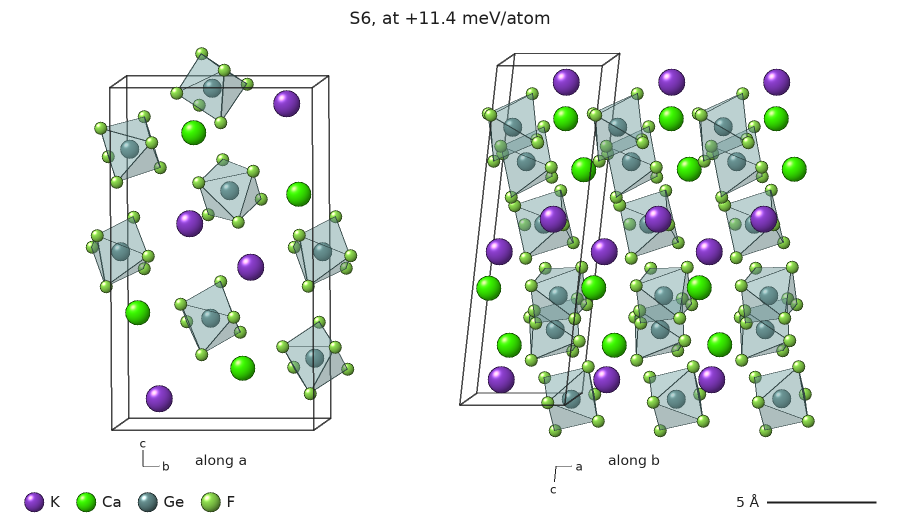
S6, at +11.4 meV/atom, seen along a (left) and along b (right), with its conventional cell outlined. Polyhedra are drawn round Ge, and the bonds of K and Ca are left out.

S7, with 50 atoms in the cell that was calculated:
P1; a 4.774, b 9.469, c 15.794, α 89.3, β 82.3, γ 88.0
K 0.557 0.202 0.072
K 0.613 0.296 0.568
K 0.425 0.815 0.934
K 0.462 0.708 0.417
Ca 0.531 0.646 0.156
Ca 0.481 0.852 0.677
Ca 0.559 0.151 0.334
Ca 0.442 0.366 0.835
Ge 0.947 0.433 0.309
Ge 0.871 0.071 0.816
Ge 0.126 0.933 0.190
Ge 0.898 0.561 0.690
Ge 0.993 0.512 0.995
Ge 0.029 0.993 0.501
F 0.767 0.000 0.594
F 0.733 0.198 0.747
F 0.290 0.989 0.407
F 0.883 0.986 0.280
F 0.205 0.573 0.901
F 0.695 0.677 0.768
F 0.209 0.481 0.223
F 0.789 0.451 0.091
F 0.754 0.669 0.611
F 0.896 0.799 0.166
F 0.643 0.160 0.902
F 0.168 0.290 0.339
F 0.587 0.455 0.701
F 0.019 0.453 0.772
F 0.709 0.569 0.276
F 0.064 0.550 0.380
F 0.588 0.959 0.798
F 0.088 0.985 0.730
F 0.993 0.057 0.121
F 0.370 0.062 0.216
F 0.969 0.946 0.891
F 0.382 0.870 0.102
F 0.070 0.450 0.609
F 0.673 0.376 0.392
F 0.795 0.104 0.447
F 0.177 0.147 0.535
F 0.887 0.841 0.464
F 0.263 0.883 0.556
F 0.802 0.677 0.011
F 0.249 0.578 0.056
F 0.735 0.449 0.934
F 0.183 0.346 0.981
F 0.148 0.184 0.831
F 0.801 0.309 0.242
F 0.185 0.674 0.689
F 0.292 0.803 0.254
K has 6 to 9 F at 2.58–3.08 Å; Ca has 7 or 8 F at 2.23–2.49 Å; Ge has 6 F at 1.75–1.81 Å.
Volume 14.14 Å³/atom. Energy +11.5 meV/atom.
By those neighbours, the K polyhedra share corners and edges with one another and form chains; no two Ca share an anion; no two Ge share an anion. All the bonds between cations and anions together form a three-dimensional network.

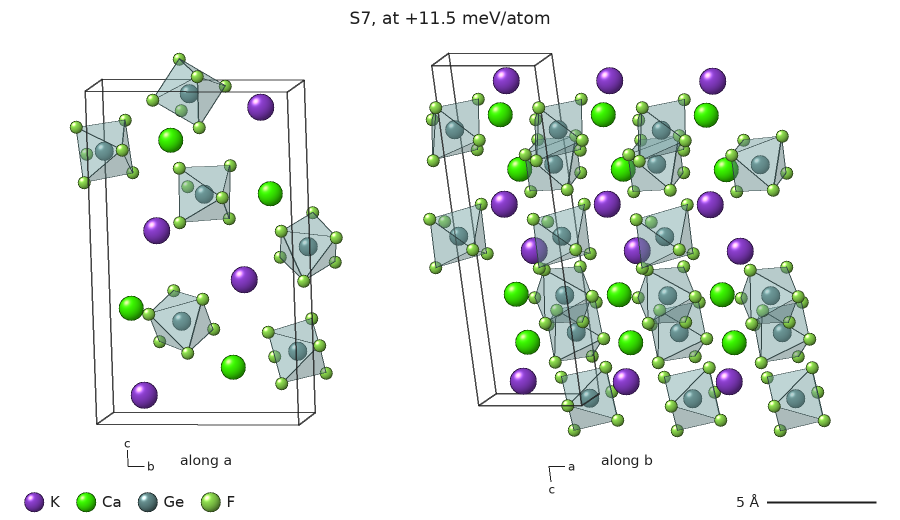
S7, at +11.5 meV/atom, seen along a (left) and along b (right), with its conventional cell outlined. Polyhedra are drawn round Ge, and the bonds of K and Ca are left out.

S8, with 50 atoms in the cell that was calculated:
P1; a 4.811, b 9.435, c 15.613, α 90.1, β 94.9, γ 90.8
K 0.407 0.695 0.077
K 0.933 0.805 0.577
K 0.693 0.197 0.426
K 0.125 0.311 0.924
Ca 0.954 0.352 0.656
Ca 0.425 0.157 0.147
Ca 0.116 0.851 0.842
Ca 0.664 0.654 0.342
Ge 0.573 0.067 0.690
Ge 0.303 0.940 0.308
Ge 0.492 0.567 0.809
Ge 0.061 0.436 0.191
Ge 0.306 0.501 0.501
Ge 0.769 0.001 0.997
F 0.656 0.441 0.879
F 0.567 0.069 0.283
F 0.403 0.940 0.621
F 0.235 0.294 0.247
F 0.768 0.126 0.602
F 0.900 0.046 0.897
F 0.639 0.958 0.097
F 0.176 0.545 0.601
F 0.057 0.802 0.328
F 0.299 0.699 0.747
F 0.783 0.315 0.158
F 0.321 0.200 0.662
F 0.538 0.877 0.395
F 0.475 0.814 0.243
F 0.749 0.700 0.838
F 0.298 0.626 0.897
F 0.233 0.382 0.097
F 0.902 0.577 0.132
F 0.599 0.413 0.554
F 0.772 0.200 0.752
F 0.677 0.516 0.720
F 0.222 0.438 0.778
F 0.160 0.059 0.378
F 0.111 0.000 0.214
F 0.389 0.017 0.780
F 0.839 0.939 0.721
F 0.350 0.550 0.224
F 0.894 0.479 0.285
F 0.499 0.662 0.499
F 0.433 0.458 0.400
F 0.011 0.590 0.448
F 0.115 0.339 0.504
F 0.958 0.840 0.995
F 0.473 0.913 0.944
F 0.064 0.093 0.049
F 0.582 0.164 0.999
K has 6 to 9 F at 2.57–3.12 Å (uncounted ones from 3.13); Ca has 8 F at 2.23–2.65 Å; Ge has 6 F at 1.76–1.82 Å.
Volume 14.12 Å³/atom. Energy +11.6 meV/atom.
By those neighbours, the K polyhedra share corners and edges with one another and form chains; no two Ca share an anion; no two Ge share an anion. All the bonds between cations and anions together form a three-dimensional network.

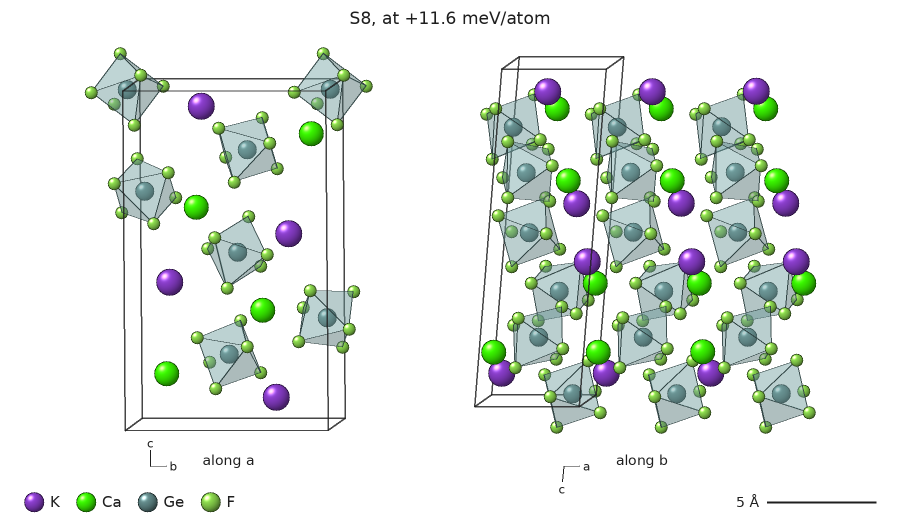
S8, at +11.6 meV/atom, seen along a (left) and along b (right), with its conventional cell outlined. Polyhedra are drawn round Ge, and the bonds of K and Ca are left out.

S9, with 50 atoms in the cell that was calculated:
P1; a 4.837, b 9.384, c 15.714, α 92.2, β 93.5, γ 90.9
K 0.661 0.701 0.063
K 0.187 0.305 0.392
K 0.268 0.866 0.537
K 0.389 0.292 0.924
Ca 0.309 0.351 0.664
Ca 0.651 0.150 0.155
Ca 0.424 0.846 0.826
Ca 0.779 0.664 0.332
Ge 0.917 0.067 0.687
Ge 0.170 0.940 0.300
Ge 0.803 0.558 0.815
Ge 0.270 0.443 0.180
Ge 0.832 0.544 0.515
Ge 0.031 0.996 0.994
F 0.966 0.455 0.893
F 0.377 0.983 0.214
F 0.743 0.951 0.610
F 0.448 0.314 0.247
F 0.677 0.446 0.420
F 0.190 0.022 0.896
F 0.875 0.969 0.093
F 0.161 0.930 0.712
F 0.954 0.816 0.234
F 0.608 0.667 0.742
F 0.006 0.310 0.156
F 0.687 0.210 0.661
F 0.961 0.886 0.384
F 0.093 0.591 0.442
F 0.042 0.704 0.834
F 0.588 0.634 0.895
F 0.466 0.369 0.096
F 0.116 0.565 0.112
F 0.367 0.051 0.373
F 0.116 0.191 0.757
F 0.000 0.485 0.733
F 0.547 0.418 0.790
F 0.943 0.084 0.273
F 0.387 0.791 0.324
F 0.709 0.014 0.770
F 0.139 0.128 0.606
F 0.549 0.567 0.210
F 0.094 0.503 0.271
F 0.559 0.487 0.576
F 0.022 0.387 0.542
F 0.647 0.694 0.476
F 0.008 0.645 0.596
F 0.195 0.830 0.002
F 0.734 0.911 0.939
F 0.324 0.086 0.049
F 0.866 0.163 0.990
K has 8 or 9 F at 2.56–3.10 Å; Ca has 7 or 8 F at 2.25–2.57 Å; Ge has 6 F at 1.73–1.83 Å.
Volume 14.23 Å³/atom. Energy +11.9 meV/atom.
By those neighbours, the K polyhedra share corners and edges with one another and form chains; no two Ca share an anion; no two Ge share an anion. All the bonds between cations and anions together form a three-dimensional network.

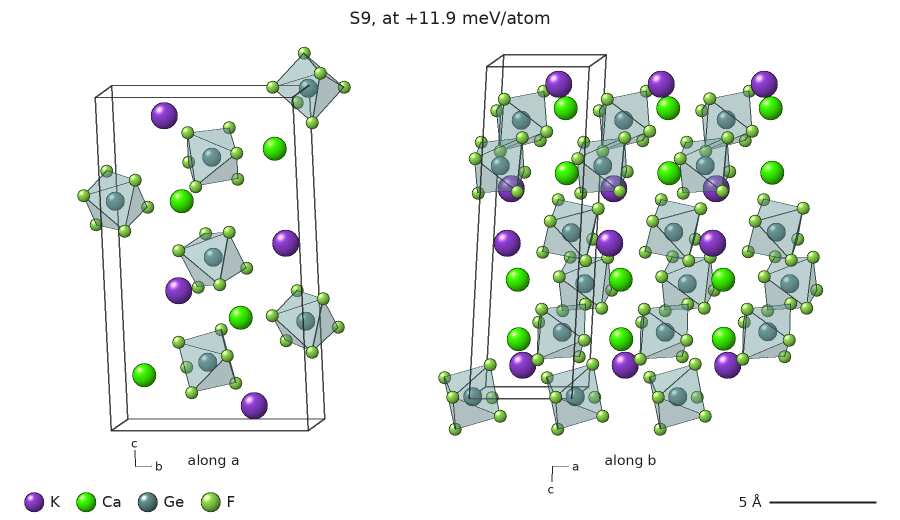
S9, at +11.9 meV/atom, seen along a (left) and along b (right), with its conventional cell outlined. Polyhedra are drawn round Ge, and the bonds of K and Ca are left out.

S10, with 50 atoms in the cell that was calculated:
P-1; a 4.867, b 9.542, c 15.434, α 90.0, β 81.8, γ 88.7
K 2i 0.432 0.315 0.068
K 2i 0.885 0.192 0.551
Ca 2i 0.304 0.901 0.170
Ca 2i 0.862 0.608 0.683
Ge 2i 0.643 0.076 0.309
Ge 2i 0.211 0.421 0.814
Ge 1a 0.000 0.000 0.000
Ge 1h 0.500 0.500 0.500
F 2i 0.666 0.463 0.595
F 2i 0.463 0.286 0.788
F 2i 0.889 0.591 0.293
F 2i 0.889 0.915 0.908
F 2i 0.482 0.889 0.795
F 2i 0.607 0.797 0.641
F 2i 0.049 0.699 0.148
F 2i 0.302 0.442 0.920
F 2i 0.610 0.058 0.679
F 2i 0.112 0.050 0.745
F 2i 0.467 0.550 0.773
F 2i 0.033 0.433 0.169
F 2i 0.248 0.963 0.589
F 2i 0.779 0.402 0.435
F 2i 0.317 0.344 0.518
F 2i 0.230 0.859 0.018
F 2i 0.728 0.917 0.071
F 2i 0.893 0.209 0.286
K has 6 or 7 F at 2.54–2.95 Å; Ca has 7 or 8 F at 2.23–2.47 Å; Ge has 6 F at 1.76–1.81 Å.
Volume 14.19 Å³/atom. Energy +12.0 meV/atom.
By those neighbours, the K polyhedra share edges with one another and form isolated groups; no two Ca share an anion; no two Ge share an anion. All the bonds between cations and anions together form a three-dimensional network.

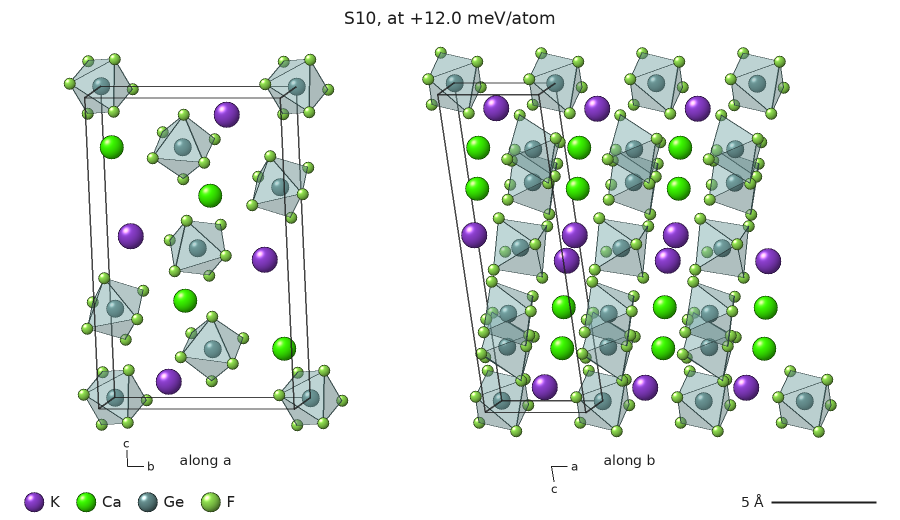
S10, at +12.0 meV/atom, seen along a (left) and along b (right), with its conventional cell outlined. Polyhedra are drawn round Ge, and the bonds of K and Ca are left out.

S11, with 50 atoms in the cell that was calculated:
P21; a 4.794, b 9.397, c 15.786, α 90.0, β 94.4, γ 90.0
K 2a 0.599 0.056 0.715
K 2a 0.598 0.943 0.215
Ca 2a 0.482 0.648 0.564
Ca 2a 0.482 0.351 0.064
Ge 2a 0.048 0.828 0.435
Ge 2a 0.048 0.172 0.935
Ge 2a 0.000 0.750 0.750
F 2a 0.730 0.223 0.166
F 2a 0.800 0.041 0.959
F 2a 0.269 0.276 0.334
F 2a 0.742 0.365 0.468
F 2a 0.742 0.634 0.968
F 2a 0.748 0.544 0.117
F 2a 0.748 0.456 0.617
F 2a 0.860 0.218 0.838
F 2a 0.697 0.810 0.080
F 2a 0.138 0.801 0.007
F 2a 0.862 0.699 0.493
F 2a 0.303 0.690 0.420
F 2a 0.140 0.282 0.662
F 2a 0.787 0.154 0.321
F 2a 0.145 0.086 0.222
F 2a 0.854 0.413 0.278
F 2a 0.212 0.345 0.179
F 2a 0.801 0.958 0.459
K has 6 F at 2.55–2.94 Å; Ca has 7 F at 2.25–2.39 Å; Ge has 6 F at 1.76–1.81 Å.
Volume 14.18 Å³/atom. Energy +12.1 meV/atom.
By those neighbours, the K polyhedra share corners with one another and form chains; no two Ca share an anion; no two Ge share an anion. All the bonds between cations and anions together form a three-dimensional network.

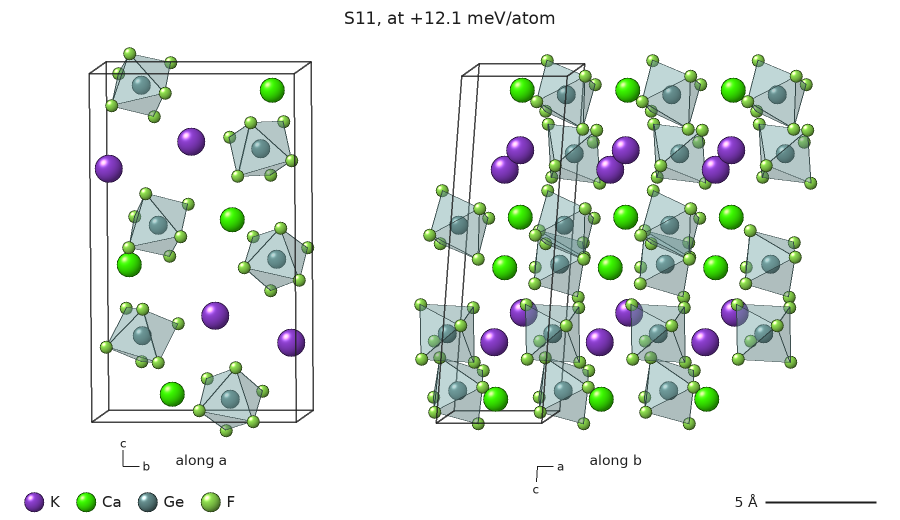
S11, at +12.1 meV/atom, seen along a (left) and along b (right), with its conventional cell outlined. Polyhedra are drawn round Ge, and the bonds of K and Ca are left out.

S12, with 50 atoms in the cell that was calculated:
P1; a 4.845, b 9.354, c 15.529, α 91.9, β 92.4, γ 90.4
K 0.182 0.197 0.071
K 0.760 0.326 0.564
K 0.285 0.650 0.462
K 0.906 0.803 0.937
Ca 0.152 0.652 0.172
Ca 0.909 0.342 0.848
Ca 0.251 0.143 0.340
Ca 0.790 0.838 0.666
Ge 0.648 0.435 0.320
Ge 0.293 0.055 0.818
Ge 0.771 0.942 0.186
Ge 0.397 0.552 0.697
Ge 0.687 0.961 0.487
Ge 0.536 0.501 0.007
F 0.029 0.079 0.211
F 0.569 0.020 0.266
F 0.488 0.995 0.730
F 0.031 0.922 0.788
F 0.865 0.487 0.237
F 0.458 0.309 0.251
F 0.582 0.687 0.761
F 0.187 0.506 0.783
F 0.446 0.935 0.890
F 0.989 0.863 0.105
F 0.238 0.426 0.622
F 0.811 0.550 0.399
F 0.407 0.573 0.292
F 0.647 0.420 0.728
F 0.623 0.048 0.105
F 0.082 0.122 0.904
F 0.443 0.896 0.561
F 0.361 0.666 0.007
F 0.690 0.537 0.907
F 0.497 0.122 0.471
F 0.248 0.412 0.951
F 0.382 0.464 0.107
F 0.713 0.334 0.005
F 0.827 0.584 0.064
F 0.859 0.046 0.581
F 0.880 0.805 0.513
F 0.949 0.024 0.421
F 0.497 0.878 0.401
F 0.423 0.377 0.403
F 0.880 0.294 0.350
F 0.106 0.180 0.753
F 0.539 0.193 0.846
F 0.527 0.799 0.167
F 0.956 0.829 0.259
F 0.156 0.686 0.664
F 0.612 0.605 0.611
K has 7 or 8 F at 2.58–3.15 Å (uncounted ones from 3.18); Ca has 7 or 8 F at 2.26–2.65 Å; Ge has 6 F at 1.75–1.82 Å.
Volume 14.06 Å³/atom. Energy +12.3 meV/atom.
By those neighbours, the K polyhedra share corners and edges with one another and form chains; no two Ca share an anion; no two Ge share an anion. All the bonds between cations and anions together form a three-dimensional network.

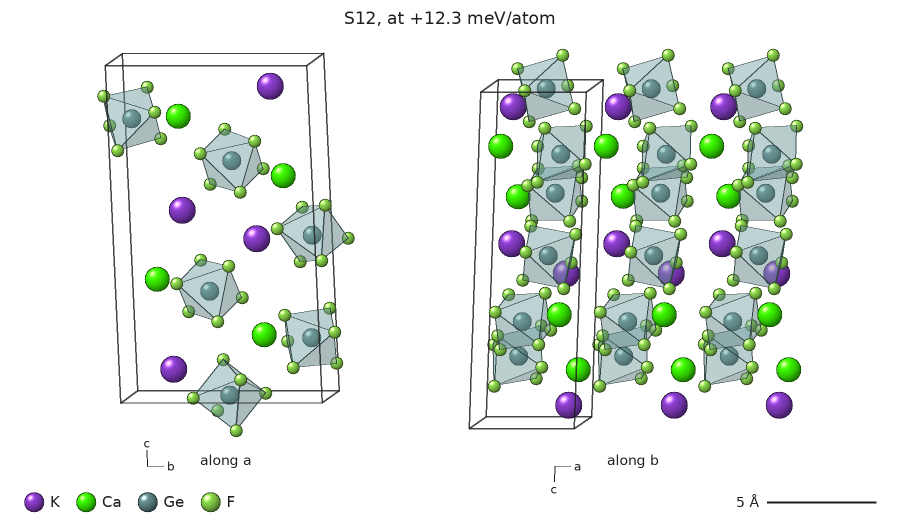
S12, at +12.3 meV/atom, seen along a (left) and along b (right), with its conventional cell outlined. Polyhedra are drawn round Ge, and the bonds of K and Ca are left out.

S13, with 50 atoms in the cell that was calculated:
P1; a 4.820, b 9.395, c 15.661, α 90.3, β 95.3, γ 90.1
K 0.465 0.687 0.927
K 0.874 0.807 0.425
K 0.146 0.194 0.580
K 0.667 0.308 0.068
Ca 0.859 0.346 0.342
Ca 0.376 0.135 0.845
Ca 0.697 0.847 0.158
Ca 0.170 0.652 0.646
Ge 0.238 0.061 0.310
Ge 0.796 0.931 0.689
Ge 0.317 0.560 0.189
Ge 0.118 0.430 0.808
Ge 0.515 0.497 0.496
Ge 0.039 0.992 0.002
F 0.146 0.434 0.119
F 0.638 0.073 0.630
F 0.404 0.934 0.379
F 0.306 0.308 0.744
F 0.707 0.336 0.493
F 0.912 0.044 0.101
F 0.736 0.075 0.948
F 0.643 0.543 0.397
F 0.970 0.787 0.745
F 0.516 0.692 0.252
F 0.919 0.278 0.834
F 0.495 0.194 0.339
F 0.972 0.877 0.597
F 0.520 0.811 0.655
F 0.063 0.694 0.162
F 0.509 0.619 0.101
F 0.376 0.379 0.896
F 0.960 0.545 0.878
F 0.046 0.121 0.398
F 0.044 0.194 0.248
F 0.135 0.509 0.278
F 0.584 0.430 0.219
F 0.083 0.045 0.725
F 0.629 0.974 0.783
F 0.420 0.009 0.222
F 0.969 0.932 0.279
F 0.350 0.570 0.780
F 0.904 0.477 0.715
F 0.324 0.660 0.499
F 0.219 0.409 0.443
F 0.807 0.588 0.550
F 0.390 0.454 0.596
F 0.856 0.829 0.010
F 0.340 0.911 0.056
F 0.160 0.940 0.902
F 0.221 0.156 0.994
K has 8 or 9 F at 2.56–3.11 Å; Ca has 8 F at 2.23–2.57 Å; Ge has 6 F at 1.76–1.83 Å.
Volume 14.12 Å³/atom. Energy +12.3 meV/atom.
By those neighbours, the K polyhedra share corners and edges with one another and form chains; no two Ca share an anion; no two Ge share an anion. All the bonds between cations and anions together form a three-dimensional network.

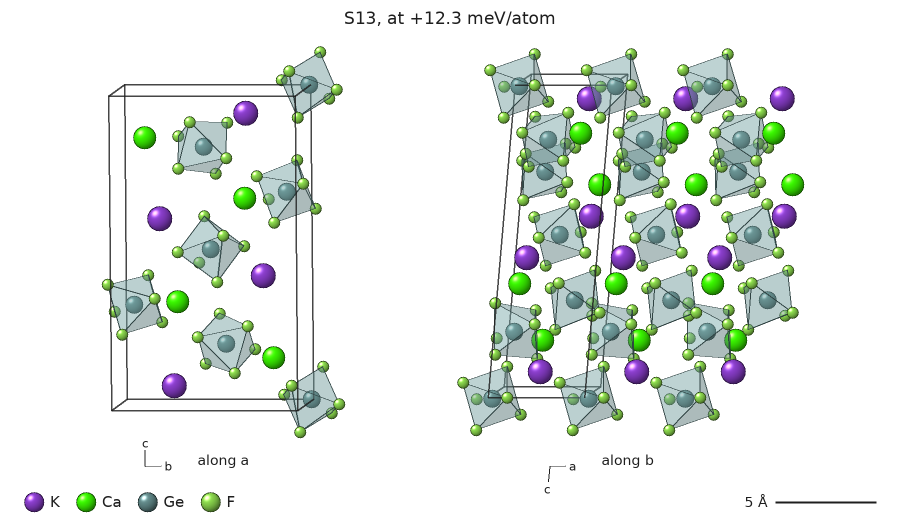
S13, at +12.3 meV/atom, seen along a (left) and along b (right), with its conventional cell outlined. Polyhedra are drawn round Ge, and the bonds of K and Ca are left out.

S14, with 50 atoms in the cell that was calculated:
P1; a 9.657, b 9.661, c 9.960, α 108.3, β 108.3, γ 110.6
K 0.664 0.886 0.188
K 0.876 0.154 0.668
K 0.654 0.376 0.169
K 0.387 0.165 0.689
Ca 0.167 0.658 0.851
Ca 0.495 0.485 0.506
Ca 0.986 0.995 0.006
Ca 0.158 0.667 0.351
Ge 0.533 0.912 0.793
Ge 0.412 0.033 0.293
Ge 0.298 0.419 0.064
Ge 0.832 0.582 0.928
Ge 0.919 0.798 0.564
Ge 0.081 0.331 0.428
F 0.674 0.423 0.929
F 0.333 0.271 0.945
F 0.678 0.551 0.750
F 0.258 0.563 0.188
F 0.249 0.499 0.429
F 0.947 0.695 0.396
F 0.923 0.172 0.428
F 0.747 0.596 0.504
F 0.476 0.229 0.459
F 0.554 0.749 0.670
F 0.338 0.836 0.120
F 0.337 0.839 0.619
F 0.422 0.770 0.853
F 0.553 0.141 0.237
F 0.642 0.054 0.738
F 0.248 0.053 0.169
F 0.951 0.389 0.313
F 0.771 0.834 0.446
F 0.052 0.180 0.249
F 0.063 0.757 0.687
F 0.095 0.248 0.003
F 0.816 0.754 0.044
F 0.196 0.448 0.898
F 0.889 0.451 0.813
F 0.998 0.749 0.927
F 0.982 0.609 0.107
F 0.083 0.994 0.618
F 0.896 0.898 0.737
F 0.729 0.976 0.960
F 0.504 0.066 0.911
F 0.567 0.004 0.411
F 0.271 0.923 0.354
F 0.254 0.316 0.544
F 0.107 0.480 0.607
F 0.495 0.582 0.119
F 0.397 0.395 0.237
K has 9 F at 2.53–2.99 Å; Ca has 7 F at 2.23–2.55 Å; Ge has 6 F at 1.74–1.84 Å.
Volume 14.51 Å³/atom. Energy +12.5 meV/atom.
By those neighbours, the K polyhedra share corners and faces with one another and form a three-dimensional network; the Ca polyhedra share corners with one another and form isolated groups; no two Ge share an anion. All the bonds between cations and anions together form a three-dimensional network.

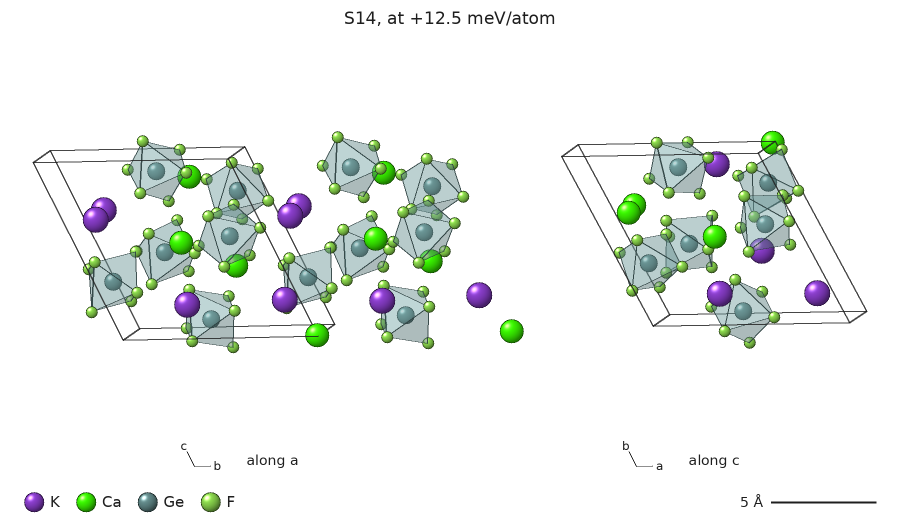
S14, at +12.5 meV/atom, seen along a (left) and along c (right), with its conventional cell outlined. Polyhedra are drawn round Ge, and the bonds of K and Ca are left out.

S15, with 50 atoms in the cell that was calculated:
P1; a 4.846, b 9.247, c 15.552, α 90.6, β 93.7, γ 90.7
K 0.633 0.175 0.566
K 0.118 0.321 0.075
K 0.648 0.647 0.964
K 0.280 0.810 0.449
Ca 0.141 0.837 0.167
Ca 0.547 0.621 0.682
Ca 0.276 0.339 0.353
Ca 0.599 0.106 0.829
Ge 0.752 0.552 0.199
Ge 0.157 0.433 0.821
Ge 0.653 0.050 0.317
Ge 0.151 0.932 0.680
Ge 0.027 0.972 0.986
Ge 0.928 0.495 0.509
F 0.811 0.924 0.387
F 0.353 0.600 0.823
F 0.595 0.427 0.123
F 0.331 0.891 0.780
F 0.832 0.903 0.894
F 0.073 0.540 0.410
F 0.225 0.575 0.566
F 0.787 0.894 0.056
F 0.966 0.268 0.811
F 0.463 0.182 0.254
F 0.975 0.761 0.680
F 0.513 0.689 0.162
F 0.067 0.468 0.928
F 0.449 0.334 0.865
F 0.907 0.185 0.345
F 0.455 0.113 0.405
F 0.430 0.846 0.628
F 0.019 0.979 0.576
F 0.970 0.607 0.114
F 0.936 0.687 0.263
F 0.833 0.994 0.227
F 0.383 0.918 0.288
F 0.860 0.529 0.781
F 0.281 0.412 0.715
F 0.539 0.505 0.282
F 0.999 0.418 0.233
F 0.339 0.102 0.691
F 0.868 0.015 0.726
F 0.206 0.043 0.084
F 0.216 0.809 0.002
F 0.830 0.134 0.973
F 0.281 0.051 0.925
F 0.103 0.326 0.504
F 0.637 0.408 0.452
F 0.781 0.446 0.608
F 0.753 0.661 0.512
K has 6 to 10 F at 2.56–3.11 Å (uncounted ones from 3.14); Ca has 7 or 8 F at 2.26–2.62 Å; Ge has 6 F at 1.75–1.83 Å.
Volume 13.91 Å³/atom. Energy +12.5 meV/atom.
By those neighbours, the K polyhedra share corners and edges with one another and form chains; no two Ca share an anion; no two Ge share an anion. All the bonds between cations and anions together form a three-dimensional network.

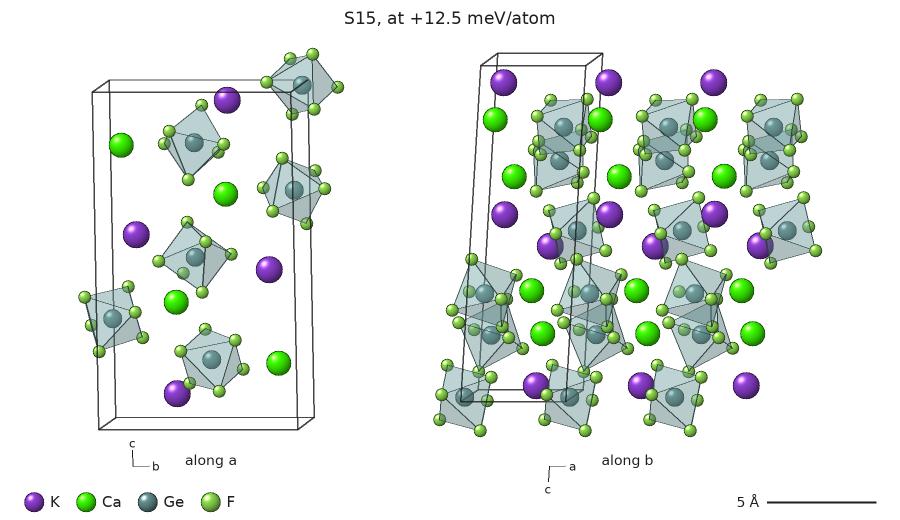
S15, at +12.5 meV/atom, seen along a (left) and along b (right), with its conventional cell outlined. Polyhedra are drawn round Ge, and the bonds of K and Ca are left out.

S16, with 50 atoms in the cell that was calculated:
P1; a 9.412, b 9.573, c 9.923, α 109.3, β 108.6, γ 108.7
K 0.412 0.869 0.331
K 0.442 0.400 0.393
K 0.854 0.965 0.688
K 0.529 0.140 0.036
Ca 0.172 0.490 0.895
Ca 0.879 0.998 0.183
Ca 0.639 0.457 0.829
Ca 0.058 0.677 0.541
Ge 0.644 0.660 0.237
Ge 0.241 0.127 0.619
Ge 0.459 0.738 0.753
Ge 0.768 0.285 0.487
Ge 0.984 0.370 0.105
Ge 0.068 0.847 0.971
F 0.223 0.039 0.014
F 0.985 0.489 0.286
F 0.756 0.134 0.552
F 0.581 0.630 0.724
F 0.605 0.867 0.967
F 0.985 0.431 0.649
F 0.991 0.273 0.918
F 0.913 0.646 0.924
F 0.351 0.585 0.800
F 0.846 0.206 0.354
F 0.146 0.333 0.209
F 0.220 0.769 0.001
F 0.300 0.987 0.515
F 0.593 0.695 0.400
F 0.435 0.218 0.806
F 0.854 0.714 0.370
F 0.061 0.065 0.438
F 0.431 0.614 0.108
F 0.111 0.925 0.178
F 0.133 0.561 0.130
F 0.295 0.610 0.546
F 0.556 0.157 0.324
F 0.999 0.762 0.757
F 0.836 0.175 0.072
F 0.787 0.452 0.440
F 0.326 0.833 0.778
F 0.365 0.294 0.594
F 0.710 0.875 0.285
F 0.686 0.368 0.616
F 0.571 0.888 0.710
F 0.698 0.645 0.075
F 0.176 0.257 0.736
F 0.803 0.383 0.989
F 0.910 0.916 0.946
F 0.566 0.444 0.172
F 0.126 0.965 0.652
K has 7 or 8 F at 2.52–2.97 Å (uncounted ones from 3.06); Ca has 7 F at 2.24–2.50 Å; Ge has 6 F at 1.75–1.82 Å.
Volume 14.06 Å³/atom. Energy +12.6 meV/atom.
By those neighbours, the K polyhedra share corners and edges with one another and form chains; no two Ca share an anion; no two Ge share an anion. All the bonds between cations and anions together form a three-dimensional network.

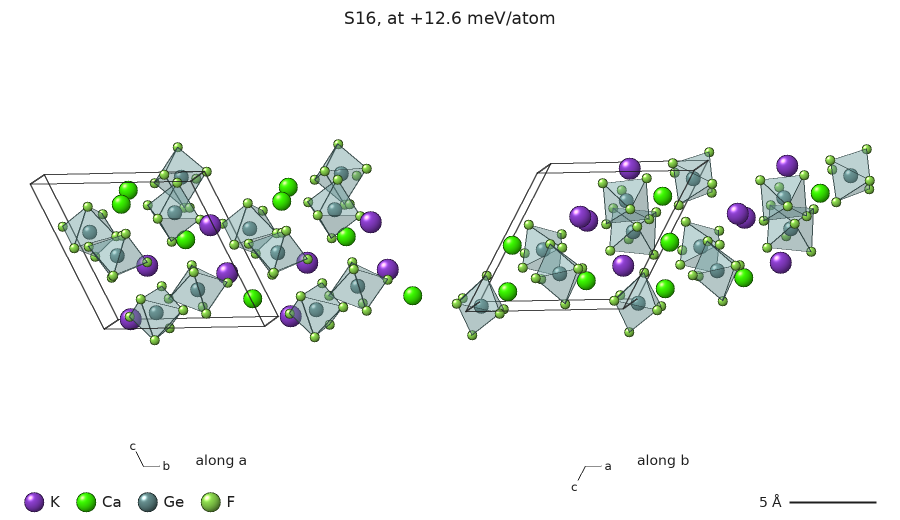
S16, at +12.6 meV/atom, seen along a (left) and along b (right), with its conventional cell outlined. Polyhedra are drawn round Ge, and the bonds of K and Ca are left out.

S17, with 50 atoms in the cell that was calculated:
P21/c; a 4.850, b 15.331, c 9.223, α 90.0, β 93.4, γ 90.0
K 4e 0.690 0.952 0.165
Ca 4e 0.370 0.334 0.873
Ge 4e 0.786 0.314 0.548
Ge 2c 0.000 0.500 0.000
F 4e 0.880 0.080 0.996
F 4e 0.420 0.695 0.622
F 4e 0.352 0.709 0.916
F 4e 0.159 0.098 0.566
F 4e 0.286 0.940 0.582
F 4e 0.020 0.682 0.283
F 4e 0.173 0.485 0.836
F 4e 0.495 0.635 0.361
F 4e 0.076 0.231 0.964
K has 8 F at 2.62–3.10 Å (uncounted ones from 3.19); Ca has 8 F at 2.32–2.52 Å; Ge has 6 F at 1.77–1.82 Å.
Volume 13.69 Å³/atom. Energy +12.7 meV/atom.

S18, with 50 atoms in the cell that was calculated:
P-1; a 4.737, b 9.363, c 15.477, α 86.8, β 89.8, γ 88.8
K 2i 0.375 0.206 0.434
K 2i 0.679 0.334 0.964
Ca 2i 0.632 0.858 0.840
Ca 2i 0.439 0.658 0.326
Ge 2i 0.034 0.558 0.818
Ge 2i 0.190 0.054 0.682
Ge 1a 0.000 0.000 0.000
Ge 1g 0.000 0.500 0.500
F 2i 0.034 0.964 0.600
F 2i 0.734 0.490 0.266
F 2i 0.202 0.441 0.897
F 2i 0.618 0.851 0.239
F 2i 0.198 0.924 0.089
F 2i 0.814 0.515 0.601
F 2i 0.802 0.417 0.792
F 2i 0.155 0.313 0.251
F 2i 0.024 0.787 0.335
F 2i 0.260 0.699 0.848
F 2i 0.213 0.390 0.099
F 2i 0.729 0.059 0.072
F 2i 0.441 0.129 0.605
F 2i 0.956 0.984 0.762
F 2i 0.424 0.903 0.707
F 2i 0.822 0.836 0.986
F 2i 0.850 0.331 0.487
F 2i 0.292 0.412 0.556
K has 8 or 11 F at 2.60–3.16 Å (uncounted ones from 3.24); Ca has 7 or 8 F at 2.26–2.55 Å; Ge has 6 F at 1.74–1.81 Å.
Volume 13.70 Å³/atom. Energy +12.7 meV/atom.

S19, with 50 atoms in the cell that was calculated:
P1; a 9.356, b 9.800, c 9.874, α 111.0, β 109.3, γ 106.9
K 0.292 0.123 0.642
K 0.702 0.809 0.796
K 0.049 0.656 0.490
K 0.793 0.125 0.645
Ca 0.011 0.608 0.944
Ca 0.211 0.307 0.343
Ca 0.518 0.448 0.117
Ca 0.543 0.974 0.169
Ge 0.375 0.737 0.371
Ge 0.603 0.382 0.497
Ge 0.765 0.279 0.043
Ge 0.249 0.529 0.789
Ge 0.866 0.879 0.244
Ge 0.147 0.010 0.916
F 0.317 0.018 0.076
F 0.683 0.710 0.198
F 0.182 0.365 0.588
F 0.731 0.101 0.879
F 0.628 0.155 0.088
F 0.404 0.473 0.882
F 0.047 0.055 0.297
F 0.968 0.990 0.760
F 0.582 0.285 0.914
F 0.389 0.672 0.769
F 0.895 0.743 0.090
F 0.206 0.914 0.771
F 0.665 0.234 0.404
F 0.384 0.585 0.210
F 0.419 0.215 0.458
F 0.578 0.785 0.515
F 0.763 0.547 0.517
F 0.176 0.695 0.217
F 0.011 0.817 0.889
F 0.995 0.865 0.407
F 0.893 0.401 0.990
F 0.076 0.569 0.708
F 0.282 0.204 0.946
F 0.725 0.898 0.083
F 0.311 0.700 0.992
F 0.785 0.459 0.204
F 0.738 0.420 0.699
F 0.265 0.571 0.397
F 0.104 0.400 0.828
F 0.948 0.296 0.196
F 0.352 0.873 0.527
F 0.512 0.504 0.578
F 0.811 0.014 0.373
F 0.102 0.122 0.070
F 0.479 0.901 0.340
F 0.463 0.351 0.295
K has 7 or 9 F at 2.53–3.10 Å; Ca has 7 or 8 F at 2.24–2.52 Å; Ge has 6 F at 1.74–1.85 Å.
Volume 14.14 Å³/atom. Energy +12.7 meV/atom.
By those neighbours, the K polyhedra share faces with one another and form isolated groups; the Ca polyhedra share corners with one another and form isolated groups; no two Ge share an anion. All the bonds between cations and anions together form a three-dimensional network.

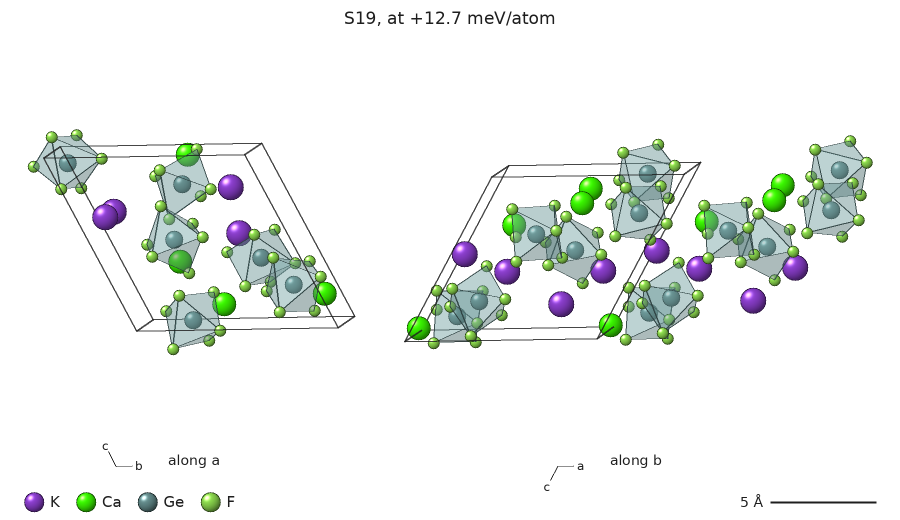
S19, at +12.7 meV/atom, seen along a (left) and along b (right), with its conventional cell outlined. Polyhedra are drawn round Ge, and the bonds of K and Ca are left out.

S20, with 50 atoms in the cell that was calculated:
P1; a 4.739, b 9.388, c 15.476, α 92.7, β 90.3, γ 90.8
K 0.405 0.193 0.567
K 0.085 0.324 0.041
K 0.481 0.651 0.971
K 0.149 0.779 0.436
Ca 0.126 0.847 0.163
Ca 0.336 0.640 0.681
Ca 0.206 0.331 0.332
Ca 0.379 0.107 0.838
Ge 0.725 0.548 0.188
Ge 0.848 0.432 0.827
Ge 0.578 0.043 0.320
Ge 0.958 0.927 0.682
Ge 0.747 0.991 0.002
Ge 0.774 0.487 0.505
F 0.738 0.949 0.401
F 0.586 0.557 0.796
F 0.553 0.428 0.112
F 0.167 0.847 0.765
F 0.549 0.909 0.915
F 0.957 0.503 0.404
F 0.589 0.469 0.606
F 0.946 0.070 0.089
F 0.111 0.307 0.859
F 0.383 0.143 0.243
F 0.763 0.762 0.672
F 0.491 0.687 0.157
F 0.660 0.401 0.924
F 0.033 0.572 0.884
F 0.796 0.200 0.338
F 0.333 0.117 0.399
F 0.216 0.852 0.609
F 0.789 0.005 0.597
F 0.958 0.599 0.102
F 0.915 0.678 0.254
F 0.805 0.975 0.239
F 0.339 0.896 0.295
F 0.653 0.287 0.774
F 0.042 0.464 0.731
F 0.502 0.501 0.274
F 0.966 0.410 0.214
F 0.174 0.086 0.703
F 0.717 0.994 0.760
F 0.483 0.931 0.075
F 0.935 0.831 0.018
F 0.553 0.149 0.984
F 0.004 0.050 0.927
F 0.925 0.317 0.517
F 0.482 0.400 0.449
F 0.068 0.572 0.560
F 0.623 0.655 0.493
K has 7 to 10 F at 2.59–3.12 Å (uncounted ones from 3.12); Ca has 7 or 8 F at 2.25–2.59 Å; Ge has 6 F at 1.74–1.82 Å.
Volume 13.75 Å³/atom. Energy +12.8 meV/atom.

S21, with 50 atoms in the cell that was calculated:
P1; a 4.753, b 9.293, c 15.525, α 92.6, β 90.4, γ 91.2
K 0.401 0.194 0.567
K 0.087 0.318 0.047
K 0.424 0.650 0.974
K 0.149 0.787 0.442
Ca 0.117 0.849 0.164
Ca 0.320 0.633 0.690
Ca 0.198 0.335 0.334
Ca 0.360 0.099 0.835
Ge 0.724 0.550 0.188
Ge 0.906 0.432 0.822
Ge 0.569 0.045 0.320
Ge 0.947 0.927 0.681
Ge 0.733 0.990 0.000
Ge 0.770 0.492 0.507
F 0.730 0.949 0.400
F 0.115 0.594 0.838
F 0.555 0.434 0.109
F 0.150 0.864 0.770
F 0.542 0.907 0.912
F 0.955 0.509 0.406
F 0.581 0.472 0.605
F 0.929 0.067 0.089
F 0.703 0.271 0.802
F 0.373 0.146 0.243
F 0.764 0.756 0.676
F 0.502 0.694 0.156
F 0.780 0.455 0.929
F 0.181 0.325 0.867
F 0.788 0.202 0.338
F 0.327 0.119 0.399
F 0.219 0.850 0.615
F 0.786 0.995 0.590
F 0.971 0.602 0.106
F 0.913 0.678 0.256
F 0.791 0.976 0.238
F 0.328 0.896 0.295
F 0.627 0.537 0.784
F 0.065 0.418 0.719
F 0.492 0.502 0.271
F 0.955 0.408 0.214
F 0.148 0.094 0.700
F 0.687 0.995 0.752
F 0.460 0.933 0.071
F 0.912 0.826 0.017
F 0.552 0.153 0.981
F 0.998 0.051 0.928
F 0.916 0.319 0.517
F 0.478 0.405 0.449
F 0.064 0.575 0.563
F 0.626 0.662 0.493
K has 7 or 9 F at 2.55–3.05 Å (uncounted ones from 3.09); Ca has 7 or 8 F at 2.24–2.58 Å; Ge has 6 F at 1.74–1.82 Å.
Volume 13.70 Å³/atom. Energy +12.9 meV/atom.

S23, with 50 atoms in the cell that was calculated:
P1; a 9.505, b 9.652, c 9.863, α 108.7, β 109.9, γ 107.9
K 0.108 0.639 0.306
K 0.793 0.817 0.695
K 0.626 0.513 0.933
K 0.695 0.099 0.045
Ca 0.349 0.368 0.183
Ca 0.161 0.679 0.818
Ca 0.446 0.123 0.530
Ca 0.907 0.095 0.459
Ge 0.718 0.398 0.396
Ge 0.314 0.490 0.599
Ge 0.260 0.022 0.750
Ge 0.529 0.785 0.253
Ge 0.902 0.314 0.871
Ge 0.049 0.932 0.134
F 0.026 0.033 0.305
F 0.713 0.304 0.733
F 0.509 0.587 0.133
F 0.369 0.944 0.869
F 0.075 0.841 0.682
F 0.555 0.977 0.394
F 0.091 0.334 0.020
F 0.073 0.835 0.961
F 0.289 0.921 0.578
F 0.727 0.837 0.421
F 0.782 0.105 0.820
F 0.926 0.738 0.111
F 0.135 0.081 0.622
F 0.561 0.281 0.432
F 0.103 0.336 0.513
F 0.629 0.537 0.416
F 0.232 0.634 0.601
F 0.778 0.236 0.362
F 0.526 0.643 0.698
F 0.851 0.383 0.029
F 0.400 0.674 0.315
F 0.328 0.538 0.798
F 0.231 0.933 0.274
F 0.947 0.238 0.709
F 0.868 0.933 0.003
F 0.455 0.191 0.809
F 0.355 0.760 0.088
F 0.557 0.286 0.182
F 0.666 0.895 0.193
F 0.246 0.147 0.916
F 0.860 0.506 0.346
F 0.288 0.446 0.400
F 0.022 0.518 0.911
F 0.188 0.130 0.172
F 0.872 0.513 0.608
F 0.387 0.339 0.606
K has 7 or 8 F at 2.50–3.04 Å; Ca has 7 or 8 F at 2.22–2.62 Å; Ge has 6 F at 1.75–1.82 Å.
Volume 14.24 Å³/atom. Energy +13.1 meV/atom.
By those neighbours, the K polyhedra share corners and edges with one another and form chains; no two Ca share an anion; no two Ge share an anion. All the bonds between cations and anions together form a three-dimensional network.

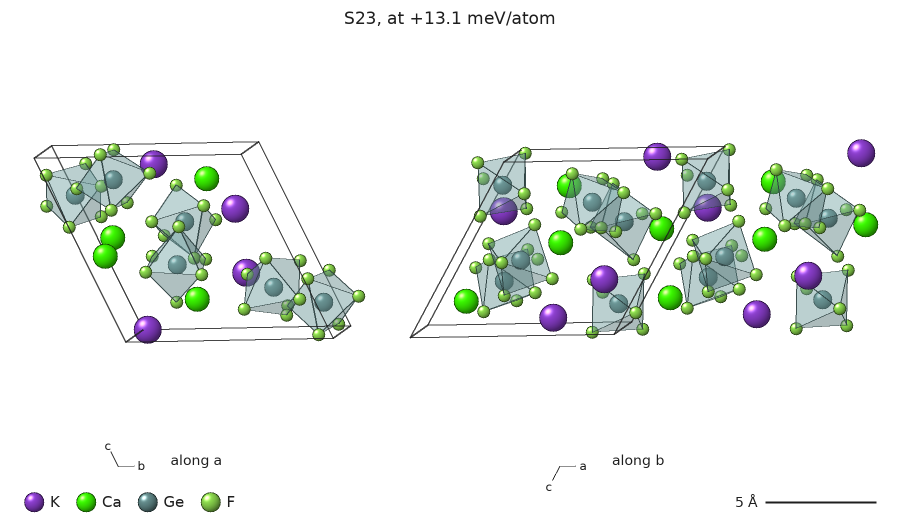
S23, at +13.1 meV/atom, seen along a (left) and along b (right), with its conventional cell outlined. Polyhedra are drawn round Ge, and the bonds of K and Ca are left out.

S55, with 50 atoms in the cell that was calculated:
P1; a 9.689, b 9.718, c 9.775, α 110.4, β 107.5, γ 109.5
K 0.042 0.733 0.606
K 0.718 0.584 0.908
K 0.482 0.695 0.587
K 0.215 0.056 0.435
Ca 0.437 0.480 0.158
Ca 0.918 0.255 0.285
Ca 0.372 0.923 0.079
Ca 0.851 0.222 0.792
Ge 0.027 0.062 0.008
Ge 0.128 0.639 0.232
Ge 0.637 0.368 0.494
Ge 0.537 0.141 0.893
Ge 0.742 0.880 0.351
Ge 0.227 0.487 0.753
F 0.363 0.962 0.854
F 0.264 0.550 0.263
F 0.687 0.292 0.634
F 0.879 0.021 0.313
F 0.942 0.011 0.797
F 0.207 0.235 0.048
F 0.849 0.894 0.968
F 0.105 0.150 0.227
F 0.269 0.791 0.206
F 0.477 0.158 0.328
F 0.773 0.050 0.525
F 0.646 0.132 0.076
F 0.023 0.362 0.714
F 0.430 0.626 0.801
F 0.202 0.670 0.836
F 0.246 0.309 0.670
F 0.132 0.942 0.994
F 0.930 0.196 0.033
F 0.490 0.282 0.018
F 0.908 0.866 0.466
F 0.490 0.399 0.556
F 0.027 0.493 0.017
F 0.995 0.725 0.200
F 0.718 0.319 0.942
F 0.595 0.745 0.388
F 0.782 0.338 0.425
F 0.991 0.495 0.271
F 0.794 0.576 0.654
F 0.417 0.136 0.717
F 0.674 0.687 0.170
F 0.585 0.448 0.358
F 0.236 0.782 0.450
F 0.607 0.016 0.778
F 0.580 0.898 0.219
F 0.141 0.469 0.549
F 0.309 0.516 0.957
K has 6 to 8 F at 2.50–3.05 Å (uncounted ones from 3.01); Ca has 6 to 8 F at 2.19–2.50 Å; Ge has 6 F at 1.73–1.83 Å.
Volume 14.33 Å³/atom. Energy +15.4 meV/atom.
By those neighbours, the K polyhedra share corners and edges with one another and form sheets; the Ca polyhedra share corners with one another and form isolated groups; no two Ge share an anion. All the bonds between cations and anions together form a three-dimensional network.

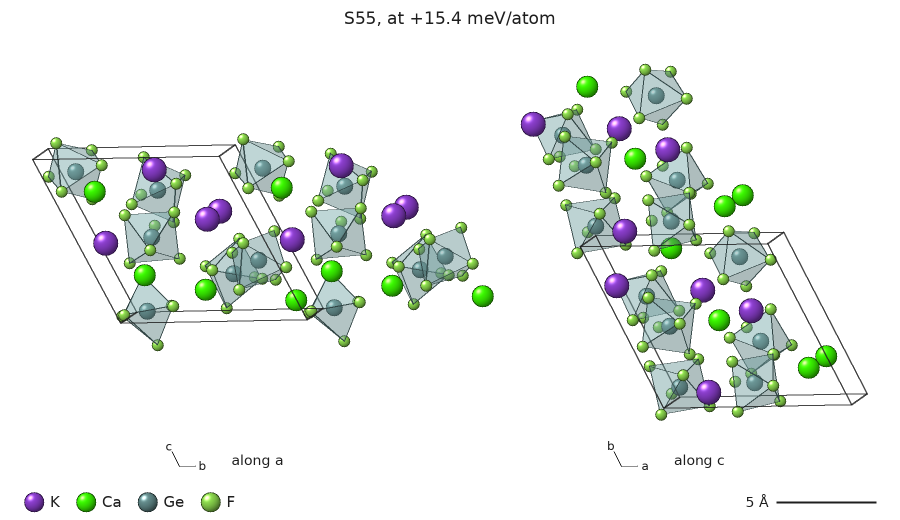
S55, at +15.4 meV/atom, seen along a (left) and along c (right), with its conventional cell outlined. Polyhedra are drawn round Ge, and the bonds of K and Ca are left out.

S91, with 50 atoms in the cell that was calculated:
P1; a 9.551, b 9.873, c 9.910, α 110.1, β 108.0, γ 109.1
K 0.163 0.480 0.337
K 0.881 0.002 0.201
K 0.155 0.520 0.881
K 0.390 0.989 0.184
Ca 0.009 0.826 0.501
Ca 0.652 0.176 0.664
Ca 0.653 0.681 0.702
Ca 0.464 0.305 0.014
Ge 0.438 0.871 0.798
Ge 0.807 0.406 0.434
Ge 0.891 0.602 0.033
Ge 0.556 0.753 0.317
Ge 0.053 0.122 0.906
Ge 0.317 0.243 0.574
F 0.337 0.665 0.211
F 0.071 0.741 0.042
F 0.569 0.944 0.441
F 0.702 0.457 0.014
F 0.427 0.211 0.739
F 0.217 0.325 0.979
F 0.219 0.267 0.409
F 0.901 0.164 0.791
F 0.706 0.264 0.490
F 0.546 0.967 0.711
F 0.904 0.551 0.375
F 0.491 0.072 0.946
F 0.248 0.844 0.654
F 0.003 0.489 0.600
F 0.631 0.883 0.915
F 0.771 0.564 0.556
F 0.265 0.360 0.706
F 0.014 0.185 0.072
F 0.512 0.420 0.647
F 0.096 0.051 0.740
F 0.776 0.689 0.948
F 0.539 0.683 0.459
F 0.942 0.750 0.233
F 0.583 0.829 0.184
F 0.781 0.850 0.436
F 0.552 0.568 0.195
F 0.225 0.100 0.019
F 0.899 0.913 0.821
F 0.392 0.672 0.651
F 0.333 0.786 0.890
F 0.843 0.261 0.306
F 0.604 0.325 0.264
F 0.392 0.121 0.466
F 0.128 0.056 0.489
F 0.999 0.510 0.109
F 0.831 0.452 0.828
K has 7 to 9 F at 2.50–3.07 Å (uncounted ones from 3.05); Ca has 6 or 7 F at 2.19–2.56 Å; Ge has 6 F at 1.74–1.84 Å.
Volume 14.58 Å³/atom. Energy +16.8 meV/atom.
By those neighbours, the K polyhedra share corners, edges and faces with one another and form chains; the Ca polyhedra share corners with one another and form isolated groups; no two Ge share an anion. All the bonds between cations and anions together form a three-dimensional network.

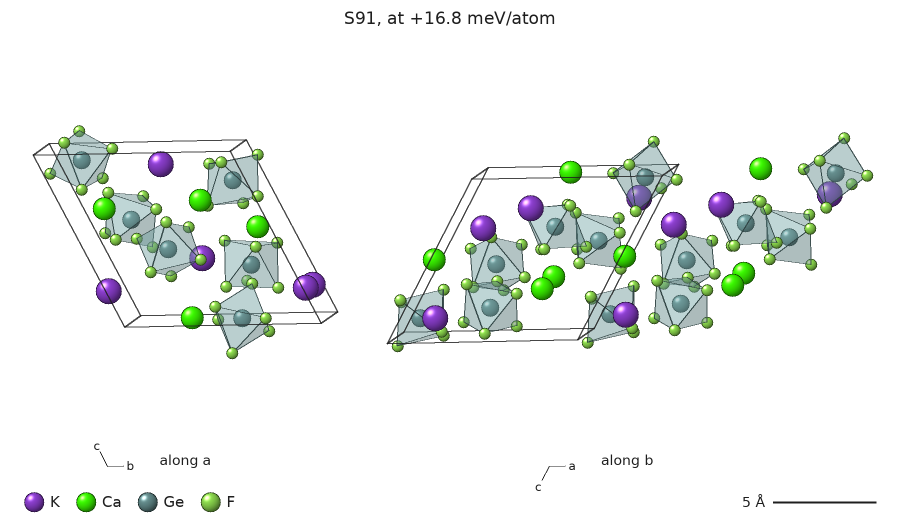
S91, at +16.8 meV/atom, seen along a (left) and along b (right), with its conventional cell outlined. Polyhedra are drawn round Ge, and the bonds of K and Ca are left out.

The lowest state's formation energy from the elements is -3.186 eV per atom. It lies at -2.3 meV/atom against the lowest mixture of the competing phases that were tried. At 0 K in this potential, K2Ca2Ge3F18 is stable against decomposition into K2GeF6 and CaGeF6. In this potential, at 100, 200, 300, 450 and 600 K K2Ca2Ge3F18 is within 5 meV/atom of CaGeF6 and K2GeF6, which is taken as too close to call; at 750 and 900 K it is unstable, and would split into CaF2, K2GeF6 and GeF4 gas.
